# The electronic structure of BaZn3Au5, state by state (part 2 of 2)

BaZn3Au5 is treated as an alloy, with no charges. A search with a learned interatomic potential found its low states, of which a few were chosen to stand for the rest. The states were relaxed in DFT (VASP 6.6.1, r²SCAN+rVV10, PAW, a cutoff of 600 eV, no spin-orbit coupling and no U), keeping their symmetry. They were picked by the potential's energies, as the lowest states of the close polymorphs and of some unlike ones, with samples of the orderings, so some low states are left out. The relaxations used a coarser k-mesh than the final energies and bands. A structure is given by its space group, its conventional cell in Å and degrees, and one atom of each site, with its Wyckoff position and fractional coordinates. Wave vectors and meshes refer to the primitive cell that was calculated, which isn't always the one printed. An atom's neighbours are those within 1.2 times the distance of its nearest, with each distance scaled by the two atoms' covalent radii, and any within the sum of those radii.

F1-SQS, a special quasirandom structure of polymorph F1, has 36 atoms in the cell that was calculated.
Its relaxation, from the learned potential's structure, with the volume in Å³/atom, the pressure in GPa, the largest force in eV/Å and the energy in meV/atom above the last step's:
19.835 +1.20 0.266 +7.51
19.979 +0.46 0.099 +3.80
20.055 -0.07 0.081 +2.92
20.062 -0.37 0.096 +2.56
20.052 -0.06 0.123 +2.28
20.081 -0.26 0.124 +2.23
20.027 0.00 0.060 +1.72
20.006 +0.07 0.190 +1.53
19.969 +0.21 0.118 +1.00
19.958 +0.33 0.250 +0.81
20.015 +0.04 0.184 +0.75
20.021 +0.05 0.058 +0.14
20.026 +0.12 0.076 +0.06
20.042 -0.07 0.022 0.00
Relaxed:
P1; a 9.698, b 9.744, c 9.854, α 109.4, β 105.5, γ 112.8
Ba 0.215 0.744 0.014
Ba 0.525 0.502 0.489
Ba 0.783 0.285 0.999
Ba 0.978 0.974 0.508
Zn 0.614 0.729 0.098
Zn 0.870 0.984 0.095
Zn 0.861 0.744 0.866
Zn 0.049 0.292 0.361
Zn 0.673 0.037 0.224
Zn 0.466 0.173 0.653
Zn 0.372 0.500 0.124
Zn 0.382 0.269 0.902
Zn 0.494 0.879 0.615
Zn 0.243 0.593 0.317
Zn 0.319 0.484 0.778
Zn 0.330 0.950 0.773
Au 0.509 0.125 0.383
Au 0.591 0.491 0.851
Au 0.003 0.360 0.609
Au 0.776 0.358 0.368
Au 0.747 0.118 0.629
Au 0.464 0.147 0.096
Au 0.800 0.949 0.794
Au 0.101 0.303 0.861
Au 0.655 0.519 0.201
Au 0.786 0.433 0.712
Au 0.129 0.268 0.132
Au 0.994 0.620 0.355
Au 0.129 0.014 0.890
Au 0.254 0.887 0.395
Au 0.251 0.619 0.594
Au 0.532 0.814 0.333
Au 0.911 0.740 0.139
Au 0.538 0.844 0.898
Au 0.188 0.096 0.292
Au 0.987 0.686 0.653
Ba has 15 to 20 neighbours at 3.24–4.88 Å (uncounted ones from 3.76); Zn has 7 to 11 neighbours at 2.52–3.97 Å (uncounted ones from 2.92); Au has 9 to 11 neighbours at 2.52–4.06 Å (uncounted ones from 3.02).

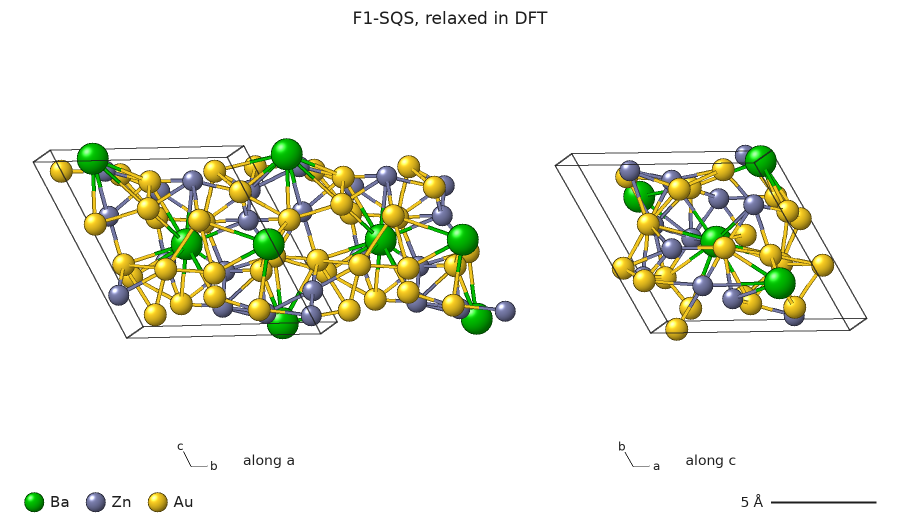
F1-SQS, relaxed in DFT, seen along a (left) and along c (right), with its conventional cell outlined.

Volume 20.04 Å³/atom. Energy +58.3 meV/atom above DFT's lowest, where the learned potential had +57.0 above its own lowest of these.
On the final k-mesh, 4×4×4, the largest force is 0.048 eV/Å.
It is a metal, with 0.316 states per eV and atom at the Fermi level, whose weight in the atoms' spheres is 33% Au d, 25% Au p, 17% Zn p, 9% Au s and 7% Zn s.
The relaxation and the bands in r²SCAN+rVV10 took 18827 s on 60 CPU cores (Intel(R) Xeon(R) Processor).
The density of states per eV and atom, smeared by 0.1 eV, against the energy in eV from the Fermi level. An orbital's share counts only what lies in the atoms' spheres. Energies with no states are left out. Columns: total, Zn d, Ba d, Au p, Au d.
-8.0: 2.62 2.12 0.00 0.01 0.18
-7.8: 3.83 3.25 0.00 0.02 0.22
-7.6: 4.31 3.80 0.00 0.01 0.19
-7.4: 3.39 3.03 0.00 0.01 0.12
-7.2: 0.89 0.69 0.00 0.01 0.05
-7.0: 0.56 0.22 0.00 0.01 0.12
-6.8: 0.60 0.16 0.00 0.01 0.20
-6.6: 0.80 0.14 0.00 0.01 0.38
-6.4: 0.97 0.13 0.00 0.01 0.53
-6.2: 1.11 0.11 0.00 0.02 0.67
-6.0: 1.22 0.10 0.00 0.02 0.80
-5.8: 1.45 0.09 0.00 0.02 1.00
-5.6: 1.57 0.08 0.00 0.02 1.10
-5.4: 1.79 0.09 0.00 0.03 1.29
-5.2: 1.86 0.09 0.00 0.03 1.37
-5.0: 1.88 0.08 0.00 0.03 1.41
-4.8: 1.77 0.07 0.00 0.03 1.34
-4.6: 1.80 0.07 0.00 0.02 1.40
-4.4: 1.89 0.06 0.00 0.02 1.49
-4.2: 1.76 0.05 0.00 0.02 1.41
-4.0: 1.72 0.05 0.00 0.02 1.40
-3.8: 1.73 0.04 0.00 0.02 1.43
-3.6: 1.66 0.03 0.00 0.02 1.39
-3.4: 1.39 0.02 0.00 0.02 1.15
-3.2: 1.09 0.02 0.00 0.02 0.89
-3.0: 0.77 0.01 0.00 0.02 0.58
-2.8: 0.46 0.01 0.00 0.02 0.31
-2.6: 0.39 0.01 0.00 0.02 0.23
-2.4: 0.36 0.01 0.00 0.02 0.17
-2.2: 0.27 0.01 0.00 0.02 0.11
-2.0: 0.31 0.01 0.00 0.03 0.12
-1.8: 0.27 0.01 0.00 0.02 0.09
-1.6: 0.20 0.00 0.00 0.02 0.06
-1.4: 0.23 0.01 0.00 0.02 0.06
-1.2: 0.27 0.01 0.00 0.03 0.07
-1.0: 0.26 0.01 0.00 0.03 0.07
-0.8: 0.27 0.01 0.00 0.03 0.06
-0.6: 0.33 0.01 0.00 0.04 0.07
-0.4: 0.31 0.01 0.00 0.04 0.06
-0.2: 0.31 0.01 0.01 0.04 0.06
0.0: 0.31 0.01 0.01 0.04 0.06
0.2: 0.36 0.01 0.01 0.05 0.06
0.4: 0.37 0.01 0.01 0.05 0.06
0.6: 0.33 0.01 0.01 0.05 0.05
0.8: 0.35 0.01 0.01 0.05 0.05
1.0: 0.29 0.01 0.01 0.04 0.04
1.2: 0.27 0.01 0.01 0.04 0.04
1.4: 0.33 0.01 0.02 0.04 0.05
1.6: 0.34 0.01 0.02 0.04 0.05
1.8: 0.33 0.01 0.02 0.04 0.05
2.0: 0.32 0.01 0.02 0.04 0.04
2.2: 0.33 0.01 0.02 0.04 0.04
2.4: 0.31 0.01 0.02 0.03 0.04
2.6: 0.35 0.01 0.03 0.03 0.05
2.8: 0.41 0.01 0.03 0.04 0.05
3.0: 0.45 0.01 0.04 0.04 0.06
3.2: 0.46 0.01 0.04 0.04 0.06
3.4: 0.46 0.01 0.04 0.04 0.06
3.6: 0.47 0.01 0.05 0.04 0.05
3.8: 0.48 0.01 0.05 0.04 0.05
4.0: 0.49 0.01 0.05 0.04 0.05
4.2: 0.45 0.01 0.05 0.04 0.04
4.4: 0.44 0.01 0.05 0.03 0.04
4.6: 0.47 0.01 0.05 0.04 0.04
4.8: 0.43 0.01 0.05 0.03 0.04
5.0: 0.46 0.01 0.05 0.03 0.04
5.2: 0.53 0.01 0.06 0.04 0.04
5.4: 0.54 0.01 0.07 0.04 0.04
5.6: 0.50 0.01 0.06 0.04 0.04
5.8: 0.52 0.01 0.06 0.04 0.04

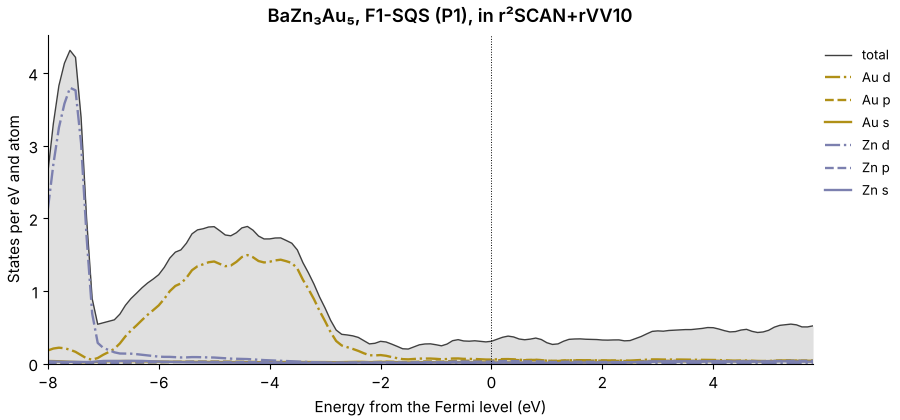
Density of states of F1-SQS, smeared by 0.1 eV. It is a metal. No bands along a path were calculated for this cell of 36 atoms.

F3-1, one ordering of polymorph F1, has 54 atoms in the cell that was calculated.
Its relaxation, from the learned potential's structure, with the volume in Å³/atom, the pressure in GPa, the largest force in eV/Å and the energy in meV/atom above the last step's:
19.373 +1.12 0.167 +2.72
19.478 +0.75 0.101 +0.31
19.630 -0.40 0.077 +0.25
19.598 -0.02 0.023 0.00
Relaxed:
P-1; a 5.447, b 8.077, c 24.078, α 90.0, β 89.6, γ 87.5
Ba 1a 0.000 0.000 0.000
Ba 2i 0.492 0.510 0.839
Ba 2i 0.977 0.018 0.329
Ba 1h 0.500 0.500 0.500
Zn 2i 0.753 0.383 0.701
Zn 2i 0.748 0.872 0.792
Zn 2i 0.262 0.373 0.704
Zn 2i 0.762 0.624 0.962
Zn 2i 0.253 0.117 0.867
Zn 2i 0.755 0.110 0.866
Zn 2i 0.751 0.881 0.461
Zn 2i 0.240 0.380 0.377
Zn 2i 0.242 0.892 0.461
Au 2i 0.253 0.607 0.965
Au 2i 0.259 0.885 0.794
Au 2i 0.010 0.267 0.789
Au 2i 0.528 0.693 0.716
Au 2i 0.530 0.159 0.763
Au 2i 0.981 0.349 0.918
Au 2i 0.486 0.240 0.951
Au 2i 0.013 0.619 0.749
Au 2i 0.497 0.876 0.918
Au 2i 0.984 0.793 0.884
Au 2i 0.743 0.399 0.374
Au 2i 0.997 0.210 0.453
Au 2i 0.503 0.767 0.378
Au 2i 0.498 0.146 0.431
Au 2i 0.980 0.332 0.598
Ba has 20 neighbours at 3.27–3.96 Å; Zn has 9 or 11 neighbours at 2.57–3.73 Å (uncounted ones from 3.22); Au has 9 to 11 neighbours at 2.57–3.96 Å (uncounted ones from 2.94).

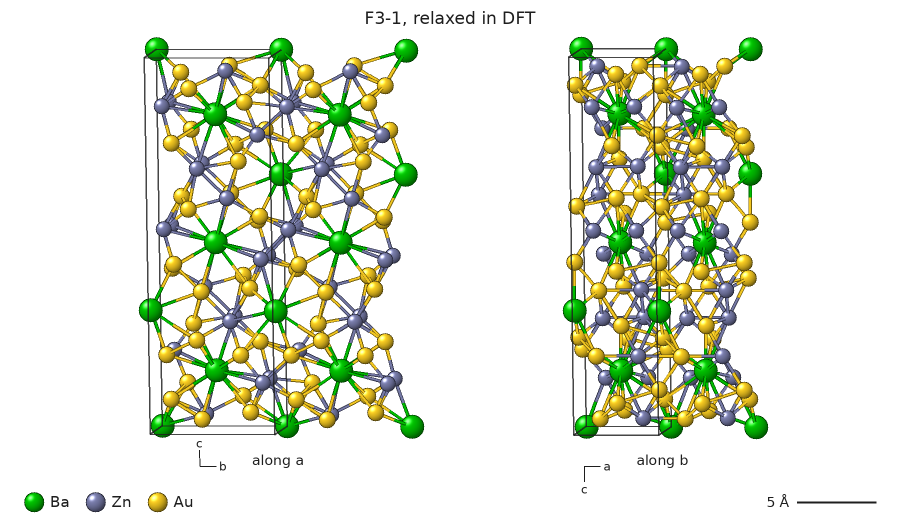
F3-1, relaxed in DFT, seen along a (left) and along b (right), with its conventional cell outlined.

Volume 19.60 Å³/atom. Energy +6.7 meV/atom above DFT's lowest, where the learned potential had 0.0 above its own lowest of these.
On the final k-mesh, 6×4×2, the largest force is 0.058 eV/Å.
It is a metal, with 0.306 states per eV and atom at the Fermi level, whose weight in the atoms' spheres is 30% Au d, 27% Au p, 17% Zn p, 9% Au s and 7% Zn s.
The relaxation and the bands in r²SCAN+rVV10 took 8135 s on 60 CPU cores (AMD EPYC), not counting earlier runs of it.
The density of states per eV and atom, smeared by 0.1 eV, against the energy in eV from the Fermi level. An orbital's share counts only what lies in the atoms' spheres. Energies with no states are left out. Columns: total, Zn s, Zn d, Ba d, Au p, Au d.
-8.0: 3.10 0.03 2.49 0.00 0.01 0.23
-7.8: 4.24 0.03 3.62 0.00 0.02 0.26
-7.6: 4.50 0.03 3.99 0.00 0.02 0.19
-7.4: 2.52 0.03 2.26 0.00 0.01 0.07
-7.2: 0.55 0.03 0.36 0.00 0.01 0.04
-7.0: 0.49 0.05 0.16 0.00 0.01 0.10
-6.8: 0.60 0.06 0.15 0.00 0.01 0.17
-6.6: 0.53 0.03 0.10 0.00 0.01 0.20
-6.4: 0.60 0.02 0.09 0.00 0.01 0.28
-6.2: 0.88 0.03 0.10 0.00 0.01 0.50
-6.0: 1.35 0.03 0.13 0.00 0.02 0.86
-5.8: 1.57 0.02 0.14 0.00 0.02 1.05
-5.6: 1.59 0.02 0.11 0.00 0.02 1.12
-5.4: 1.80 0.01 0.11 0.00 0.02 1.31
-5.2: 1.81 0.01 0.09 0.00 0.02 1.34
-5.0: 2.02 0.01 0.09 0.00 0.03 1.51
-4.8: 2.16 0.01 0.09 0.00 0.03 1.64
-4.6: 2.09 0.01 0.08 0.00 0.03 1.63
-4.4: 1.92 0.01 0.07 0.00 0.02 1.53
-4.2: 1.85 0.01 0.06 0.00 0.02 1.50
-4.0: 1.74 0.01 0.06 0.00 0.02 1.43
-3.8: 1.64 0.01 0.05 0.00 0.02 1.37
-3.6: 1.51 0.01 0.04 0.00 0.02 1.27
-3.4: 1.40 0.01 0.03 0.00 0.02 1.18
-3.2: 1.15 0.01 0.02 0.00 0.02 0.94
-3.0: 0.71 0.01 0.01 0.00 0.02 0.54
-2.8: 0.37 0.01 0.01 0.00 0.01 0.22
-2.6: 0.40 0.02 0.01 0.00 0.02 0.21
-2.4: 0.37 0.02 0.01 0.00 0.02 0.17
-2.2: 0.31 0.02 0.01 0.00 0.02 0.12
-2.0: 0.22 0.01 0.01 0.00 0.02 0.07
-1.8: 0.23 0.02 0.01 0.00 0.02 0.07
-1.6: 0.25 0.02 0.01 0.00 0.03 0.07
-1.4: 0.26 0.01 0.01 0.00 0.03 0.07
-1.2: 0.28 0.02 0.01 0.00 0.03 0.07
-1.0: 0.26 0.02 0.01 0.00 0.03 0.06
-0.8: 0.23 0.01 0.01 0.00 0.03 0.05
-0.6: 0.25 0.01 0.01 0.00 0.03 0.05
-0.4: 0.33 0.02 0.01 0.00 0.05 0.06
-0.2: 0.33 0.01 0.01 0.01 0.05 0.06
0.0: 0.29 0.01 0.01 0.01 0.04 0.05
0.2: 0.36 0.01 0.01 0.01 0.05 0.06
0.4: 0.32 0.01 0.01 0.01 0.05 0.05
0.6: 0.32 0.01 0.01 0.01 0.05 0.04
0.8: 0.28 0.01 0.01 0.01 0.04 0.04
1.0: 0.25 0.01 0.01 0.01 0.04 0.04
1.2: 0.19 0.00 0.00 0.01 0.02 0.03
1.4: 0.24 0.01 0.01 0.01 0.03 0.04
1.6: 0.35 0.01 0.01 0.02 0.04 0.05
1.8: 0.37 0.01 0.01 0.02 0.04 0.05
2.0: 0.40 0.01 0.01 0.02 0.04 0.06
2.2: 0.35 0.01 0.01 0.02 0.04 0.05
2.4: 0.33 0.02 0.01 0.02 0.03 0.05
2.6: 0.34 0.02 0.01 0.02 0.03 0.05
2.8: 0.35 0.02 0.01 0.02 0.03 0.05
3.0: 0.37 0.02 0.01 0.03 0.03 0.05
3.2: 0.37 0.03 0.01 0.03 0.03 0.05
3.4: 0.45 0.03 0.01 0.04 0.04 0.06
3.6: 0.51 0.03 0.01 0.05 0.04 0.06
3.8: 0.54 0.03 0.01 0.06 0.04 0.06
4.0: 0.56 0.03 0.01 0.06 0.04 0.06
4.2: 0.49 0.03 0.01 0.05 0.04 0.05
4.4: 0.40 0.02 0.01 0.04 0.03 0.04
4.6: 0.39 0.02 0.01 0.04 0.03 0.04
4.8: 0.41 0.03 0.01 0.04 0.03 0.04
5.0: 0.46 0.03 0.01 0.05 0.04 0.04
5.2: 0.50 0.03 0.01 0.06 0.04 0.04
5.4: 0.47 0.03 0.01 0.05 0.04 0.04
5.6: 0.51 0.03 0.01 0.06 0.04 0.04

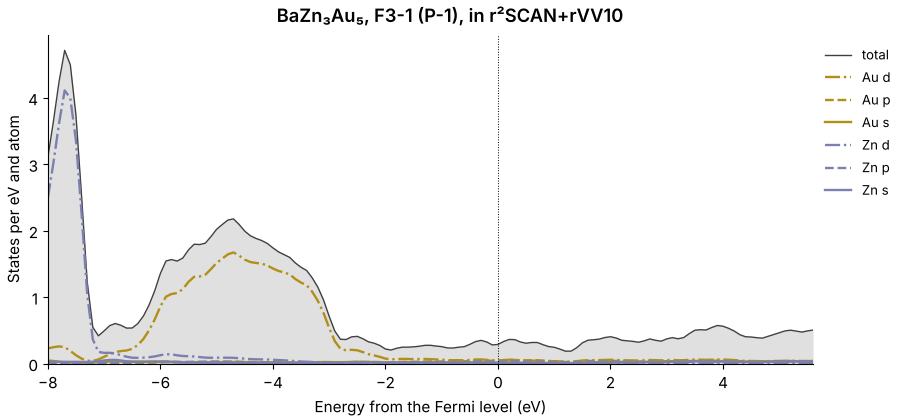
Density of states of F3-1, smeared by 0.1 eV. It is a metal. No bands along a path were calculated for this cell of 54 atoms.

S248, an ordered state, has 18 atoms in the cell that was calculated.
Its relaxation, from the learned potential's structure, with the volume in Å³/atom, the pressure in GPa, the largest force in eV/Å and the energy in meV/atom above the last step's:
19.916 +1.05 0.263 +3.96
20.179 0.00 0.076 +0.37
20.173 -0.14 0.024 +0.05
20.146 +0.40 0.012 +0.02
20.174 +0.10 0.011 +0.01
20.178 -0.04 0.009 0.00
Relaxed:
P1; a 5.535, b 7.368, c 9.142, α 79.8, β 81.9, γ 87.0
Ba 0.503 0.395 0.014
Ba 0.092 0.984 0.519
Zn 0.635 0.678 0.397
Zn 0.040 0.049 0.107
Zn 0.759 0.910 0.906
Zn 0.261 0.893 0.893
Zn 0.321 0.470 0.639
Zn 0.577 0.316 0.433
Au 0.648 0.030 0.316
Au 0.216 0.541 0.365
Au 0.837 0.462 0.608
Au 0.933 0.704 0.139
Au 0.955 0.331 0.225
Au 0.546 0.143 0.712
Au 0.031 0.219 0.832
Au 0.430 0.834 0.145
Au 0.031 0.621 0.832
Au 0.556 0.760 0.692
Ba has 14 or 16 neighbours at 3.25–3.95 Å (uncounted ones from 3.76); Zn has 9 to 12 neighbours at 2.50–4.03 Å (uncounted ones from 2.91); Au has 8 to 12 neighbours at 2.50–4.15 Å (uncounted ones from 3.31).

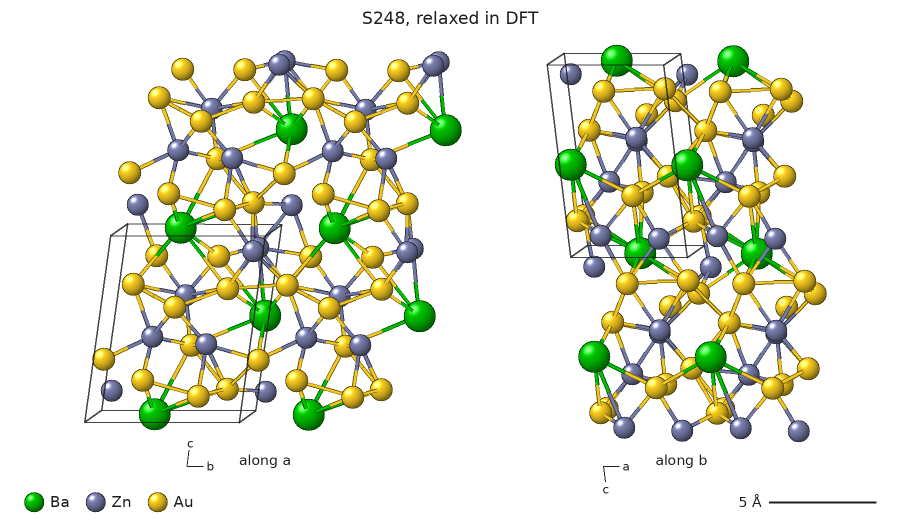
S248, relaxed in DFT, seen along a (left) and along b (right), with its conventional cell outlined.

Volume 20.18 Å³/atom. Energy 0.0 meV/atom above DFT's lowest, where the learned potential had +11.8 above its own lowest of these.
On the final k-mesh, 6×5×4, the largest force is 0.056 eV/Å.
It is a metal, with 0.272 states per eV and atom at the Fermi level, whose weight in the atoms' spheres is 29% Au d, 28% Au p, 16% Zn p, 9% Au s and 9% Zn s.
The relaxation and the bands in r²SCAN+rVV10 took 6223 s on 16 CPU cores (AMD EPYC).
The bands nearest the Fermi level, in eV from it:
Γ: -2.59 -1.72 -1.67 -1.42 -1.20 -1.00 -0.36 -0.18 0.25 0.71 1.00 1.55 1.86 2.43 2.67 2.73
X: -1.72 -1.31 -1.25 -1.13 -0.84 -0.25 -0.10 0.26 0.66 0.79 1.14 1.16 1.35 1.59 2.49 2.52
Y: -2.80 -2.29 -2.02 -1.88 -1.04 -0.89 -0.72 -0.60 0.60 0.70 1.05 1.68 1.97 2.42 2.83 3.32
Z: -2.37 -2.35 -1.62 -1.48 -0.86 -0.67 -0.35 0.04 0.27 0.59 0.78 1.56 1.83 2.26 2.59 2.77
R: -3.10 -2.67 -1.51 -1.23 -0.72 -0.56 0.13 0.63 0.75 0.88 1.12 1.39 1.60 1.96 2.80 2.84
T: -2.60 -2.16 -1.97 -1.70 -1.42 -1.23 -0.58 -0.32 -0.03 0.61 1.30 1.51 1.84 2.46 2.88 3.60
U: -1.84 -1.66 -1.31 -1.19 -1.00 -0.78 -0.26 0.04 0.39 0.80 0.93 0.99 1.49 1.92 2.43 2.69
V: -2.78 -2.49 -2.33 -1.93 -1.15 -0.69 -0.26 0.92 1.06 1.38 1.56 2.00 2.13 2.39 2.45 3.18
0.1 of the way from Γ to X: -2.52 -1.82 -1.65 -1.37 -1.18 -0.98 -0.35 -0.15 0.25 0.70 0.99 1.53 1.88 2.41 2.60 2.75
0.2 of the way from Γ to X: -2.38 -1.99 -1.62 -1.31 -1.13 -0.91 -0.32 -0.06 0.27 0.68 0.95 1.49 1.90 2.35 2.52 2.74
0.3 of the way from Γ to X: -2.21 -2.16 -1.58 -1.27 -1.09 -0.78 -0.27 0.07 0.30 0.65 0.89 1.43 1.87 2.29 2.46 2.72
0.4 of the way from Γ to X: -2.30 -2.02 -1.53 -1.23 -1.08 -0.62 -0.23 0.19 0.35 0.64 0.85 1.36 1.78 2.23 2.41 2.69
0.5 of the way from Γ to X: -2.24 -1.82 -1.47 -1.20 -1.08 -0.45 -0.19 0.28 0.40 0.64 0.88 1.26 1.68 2.17 2.35 2.68
0.6 of the way from Γ to X: -2.09 -1.62 -1.41 -1.16 -1.08 -0.29 -0.17 0.32 0.45 0.65 0.98 1.15 1.58 2.05 2.32 2.67
0.7 of the way from Γ to X: -1.96 -1.44 -1.34 -1.15 -1.07 -0.21 -0.14 0.33 0.48 0.71 1.03 1.12 1.51 1.90 2.33 2.63
0.8 of the way from Γ to X: -1.84 -1.35 -1.25 -1.17 -0.99 -0.22 -0.08 0.32 0.51 0.81 1.00 1.15 1.47 1.74 2.38 2.58
0.9 of the way from Γ to X: -1.75 -1.32 -1.24 -1.14 -0.89 -0.25 -0.08 0.28 0.59 0.84 1.04 1.17 1.41 1.63 2.45 2.54
0.1 of the way from Y to Γ: -2.78 -2.31 -2.03 -1.87 -1.16 -0.84 -0.68 -0.53 0.51 0.81 1.03 1.72 1.95 2.45 2.80 3.29
0.2 of the way from Y to Γ: -2.74 -2.36 -2.10 -1.84 -1.32 -0.79 -0.58 -0.35 0.40 0.89 1.06 1.79 1.93 2.51 2.70 3.22
0.3 of the way from Y to Γ: -2.68 -2.41 -2.22 -1.78 -1.47 -0.77 -0.42 -0.12 0.31 0.88 1.20 1.79 1.97 2.44 2.56 3.13
0.4 of the way from Y to Γ: -2.63 -2.45 -2.33 -1.72 -1.55 -0.80 -0.21 0.11 0.28 0.85 1.32 1.77 2.01 2.13 2.47 2.99
0.5 of the way from Y to Γ: -2.61 -2.48 -2.37 -1.66 -1.55 -0.83 0.01 0.20 0.40 0.83 1.30 1.65 1.83 2.04 2.46 2.90
0.6 of the way from Y to Γ: -2.58 -2.47 -2.33 -1.58 -1.52 -0.84 0.08 0.31 0.55 0.79 1.08 1.33 1.86 2.09 2.53 2.85
0.7 of the way from Y to Γ: -2.56 -2.34 -2.18 -1.53 -1.44 -0.79 0.06 0.23 0.56 0.70 0.97 1.23 1.88 2.25 2.51 2.84
0.8 of the way from Y to Γ: -2.57 -2.10 -1.95 -1.51 -1.37 -0.70 -0.08 0.01 0.28 0.77 1.07 1.27 1.93 2.28 2.55 2.86
0.9 of the way from Y to Γ: -2.58 -1.84 -1.74 -1.43 -1.34 -0.79 -0.25 -0.19 0.23 0.76 1.03 1.45 1.90 2.35 2.64 2.81
0.1 of the way from Γ to Z: -2.58 -1.77 -1.67 -1.40 -1.21 -0.96 -0.37 -0.18 0.26 0.69 1.02 1.53 1.86 2.45 2.61 2.72
0.2 of the way from Γ to Z: -2.55 -1.85 -1.67 -1.39 -1.19 -0.89 -0.38 -0.19 0.28 0.66 1.06 1.50 1.86 2.48 2.53 2.70
0.3 of the way from Γ to Z: -2.52 -1.93 -1.67 -1.42 -1.14 -0.80 -0.41 -0.16 0.32 0.61 1.04 1.52 1.83 2.44 2.56 2.67
0.4 of the way from Γ to Z: -2.50 -1.97 -1.68 -1.47 -1.09 -0.71 -0.44 -0.09 0.35 0.55 0.97 1.60 1.78 2.41 2.62 2.65
0.5 of the way from Γ to Z: -2.50 -1.99 -1.69 -1.51 -1.04 -0.69 -0.40 -0.01 0.37 0.47 0.91 1.65 1.78 2.40 2.62 2.70
0.6 of the way from Γ to Z: -2.52 -2.02 -1.68 -1.52 -0.99 -0.71 -0.31 0.04 0.34 0.44 0.86 1.60 1.84 2.38 2.62 2.76
0.7 of the way from Γ to Z: -2.52 -2.09 -1.66 -1.52 -0.95 -0.74 -0.21 -0.01 0.33 0.45 0.83 1.56 1.89 2.34 2.61 2.78
0.8 of the way from Γ to Z: -2.50 -2.17 -1.64 -1.50 -0.90 -0.74 -0.17 -0.08 0.33 0.50 0.80 1.54 1.89 2.29 2.61 2.77
0.9 of the way from Γ to Z: -2.44 -2.27 -1.62 -1.48 -0.87 -0.70 -0.29 0.00 0.30 0.57 0.78 1.55 1.85 2.27 2.60 2.77
0.1 of the way from R to Γ: -3.02 -2.64 -1.70 -1.12 -0.66 -0.50 0.02 0.50 0.81 0.90 1.04 1.40 1.65 1.97 2.63 3.00
0.2 of the way from R to Γ: -2.84 -2.58 -1.93 -1.10 -0.50 -0.39 -0.21 0.32 0.62 0.91 1.10 1.42 1.77 2.00 2.47 3.14
0.3 of the way from R to Γ: -2.64 -2.55 -1.95 -1.14 -0.70 -0.27 -0.20 0.12 0.32 0.96 1.24 1.43 1.89 2.07 2.37 3.15
0.4 of the way from R to Γ: -2.71 -2.29 -1.75 -1.18 -1.07 -0.38 -0.21 0.05 0.27 0.98 1.30 1.51 1.89 2.18 2.28 2.95
0.5 of the way from R to Γ: -2.71 -2.04 -1.64 -1.36 -1.16 -0.65 -0.33 0.20 0.36 0.91 1.27 1.63 1.71 2.15 2.38 2.60
0.6 of the way from R to Γ: -2.60 -1.97 -1.80 -1.38 -1.24 -0.70 -0.29 0.27 0.47 0.78 1.12 1.43 1.66 2.11 2.43 2.60
0.7 of the way from R to Γ: -2.40 -2.17 -1.83 -1.61 -1.17 -0.62 -0.04 0.22 0.46 0.59 0.93 1.34 1.54 2.22 2.55 2.73
0.8 of the way from R to Γ: -2.28 -2.09 -1.97 -1.57 -1.23 -0.54 -0.02 0.07 0.23 0.59 0.96 1.22 1.72 2.37 2.54 2.79
0.9 of the way from R to Γ: -2.48 -1.82 -1.80 -1.45 -1.32 -0.72 -0.24 -0.10 0.17 0.72 1.04 1.29 1.93 2.41 2.56 2.75
0.1 of the way from Γ to T: -2.58 -1.85 -1.74 -1.51 -1.29 -0.72 -0.27 -0.13 0.23 0.72 1.03 1.38 1.93 2.37 2.63 2.72
0.2 of the way from Γ to T: -2.54 -2.11 -2.00 -1.60 -1.18 -0.57 -0.04 0.05 0.26 0.74 1.03 1.22 1.82 2.41 2.47 2.65
0.3 of the way from Γ to T: -2.52 -2.35 -2.19 -1.64 -1.07 -0.60 0.08 0.20 0.39 0.72 0.93 1.29 1.67 2.27 2.45 2.63
0.4 of the way from Γ to T: -2.61 -2.34 -2.23 -1.66 -1.01 -0.66 -0.02 0.21 0.39 0.71 1.01 1.32 1.81 2.11 2.43 2.74
0.5 of the way from Γ to T: -2.65 -2.29 -2.14 -1.68 -1.02 -0.69 -0.26 -0.01 0.38 0.72 0.99 1.52 1.85 2.19 2.53 2.83
0.6 of the way from Γ to T: -2.65 -2.21 -2.01 -1.71 -1.08 -0.69 -0.53 -0.26 0.37 0.64 1.02 1.70 1.83 2.31 2.58 3.09
0.7 of the way from Γ to T: -2.64 -2.16 -1.90 -1.73 -1.16 -0.89 -0.60 -0.44 0.31 0.59 1.08 1.70 1.97 2.29 2.64 3.24
0.8 of the way from Γ to T: -2.62 -2.14 -1.87 -1.74 -1.25 -1.12 -0.57 -0.49 0.19 0.60 1.14 1.69 1.94 2.35 2.73 3.39
0.9 of the way from Γ to T: -2.61 -2.15 -1.93 -1.72 -1.37 -1.21 -0.58 -0.39 0.05 0.60 1.23 1.60 1.86 2.43 2.83 3.54
0.1 of the way from U to Γ: -1.88 -1.65 -1.30 -1.19 -0.98 -0.80 -0.29 0.02 0.39 0.80 0.92 0.97 1.51 1.88 2.40 2.76
0.2 of the way from U to Γ: -1.96 -1.62 -1.28 -1.18 -0.93 -0.82 -0.35 -0.02 0.37 0.72 0.87 1.04 1.50 1.84 2.39 2.86
0.3 of the way from U to Γ: -1.93 -1.59 -1.30 -1.13 -0.94 -0.80 -0.46 -0.03 0.29 0.61 0.88 1.13 1.42 1.91 2.42 2.76
0.4 of the way from U to Γ: -1.89 -1.57 -1.35 -1.10 -1.01 -0.76 -0.51 0.00 0.15 0.54 0.89 1.20 1.38 2.04 2.46 2.62
0.5 of the way from U to Γ: -1.86 -1.60 -1.42 -1.25 -1.03 -0.77 -0.43 -0.02 0.09 0.45 0.92 1.26 1.43 2.17 2.41 2.66
0.6 of the way from U to Γ: -1.84 -1.71 -1.53 -1.34 -1.08 -0.81 -0.30 -0.11 0.17 0.35 0.96 1.34 1.51 2.28 2.34 2.81
0.7 of the way from U to Γ: -1.98 -1.79 -1.60 -1.37 -1.14 -0.86 -0.26 -0.16 0.25 0.38 0.97 1.39 1.67 2.30 2.40 2.86
0.8 of the way from U to Γ: -2.24 -1.76 -1.64 -1.39 -1.18 -0.93 -0.30 -0.17 0.25 0.55 0.98 1.41 1.87 2.33 2.46 2.76
0.9 of the way from U to Γ: -2.47 -1.74 -1.66 -1.41 -1.20 -0.98 -0.35 -0.18 0.25 0.68 0.99 1.48 1.92 2.40 2.52 2.73
0.1 of the way from Γ to V: -2.53 -1.89 -1.80 -1.44 -1.25 -0.78 -0.23 -0.14 0.18 0.77 1.05 1.34 1.93 2.40 2.65 2.76
0.2 of the way from Γ to V: -2.42 -2.15 -1.97 -1.68 -1.23 -0.50 -0.11 0.06 0.28 0.70 0.98 1.30 1.97 2.42 2.57 2.74
0.3 of the way from Γ to V: -2.39 -2.35 -1.97 -1.81 -1.40 -0.35 -0.10 0.23 0.48 0.67 1.08 1.44 1.95 2.34 2.55 2.70
0.4 of the way from Γ to V: -2.60 -2.18 -2.00 -1.76 -1.50 -0.52 -0.29 0.42 0.71 1.01 1.33 1.57 1.90 2.15 2.50 2.73
0.5 of the way from Γ to V: -2.75 -2.22 -2.00 -1.75 -1.26 -0.84 -0.47 0.74 0.85 1.24 1.59 1.69 1.86 2.17 2.38 2.73
0.6 of the way from Γ to V: -2.84 -2.31 -2.20 -1.55 -1.30 -0.84 -0.47 0.63 1.10 1.34 1.64 1.84 2.06 2.24 2.37 2.67
0.7 of the way from Γ to V: -2.80 -2.43 -2.31 -1.75 -1.11 -0.86 -0.10 0.27 1.32 1.36 1.64 1.92 2.14 2.42 2.50 2.67
0.8 of the way from Γ to V: -2.66 -2.55 -2.34 -1.92 -1.11 -0.65 -0.15 0.36 1.23 1.47 1.59 1.96 2.13 2.48 2.60 2.82
0.9 of the way from Γ to V: -2.72 -2.51 -2.34 -1.95 -1.16 -0.54 -0.36 0.77 1.07 1.45 1.56 2.00 2.13 2.41 2.52 3.08
The density of states per eV and atom, smeared by 0.1 eV, against the energy in eV from the Fermi level. An orbital's share counts only what lies in the atoms' spheres. Energies with no states are left out. Columns: total, Zn p, Zn d, Ba d, Ba f, Au p, Au d.
-8.0: 2.31 0.01 1.86 0.00 0.00 0.01 0.16
-7.8: 3.63 0.01 3.07 0.00 0.00 0.02 0.22
-7.6: 5.08 0.01 4.44 0.00 0.00 0.02 0.27
-7.4: 3.40 0.01 3.02 0.00 0.00 0.01 0.14
-7.2: 0.53 0.00 0.37 0.00 0.00 0.01 0.04
-7.0: 0.45 0.01 0.15 0.00 0.00 0.01 0.08
-6.8: 0.46 0.01 0.11 0.00 0.00 0.01 0.12
-6.6: 0.58 0.01 0.11 0.00 0.00 0.01 0.21
-6.4: 0.71 0.02 0.11 0.00 0.00 0.01 0.33
-6.2: 0.78 0.02 0.08 0.00 0.00 0.01 0.42
-6.0: 1.13 0.02 0.09 0.00 0.00 0.01 0.72
-5.8: 1.57 0.02 0.11 0.00 0.00 0.02 1.08
-5.6: 1.79 0.03 0.12 0.00 0.00 0.02 1.27
-5.4: 1.95 0.03 0.12 0.00 0.00 0.02 1.41
-5.2: 2.17 0.03 0.12 0.00 0.00 0.03 1.60
-5.0: 2.08 0.03 0.10 0.00 0.00 0.03 1.55
-4.8: 1.82 0.03 0.09 0.00 0.00 0.02 1.37
-4.6: 1.67 0.02 0.07 0.00 0.00 0.02 1.28
-4.4: 1.77 0.02 0.07 0.00 0.00 0.02 1.38
-4.2: 1.89 0.02 0.07 0.00 0.00 0.02 1.52
-4.0: 2.01 0.02 0.07 0.00 0.00 0.02 1.66
-3.8: 1.94 0.02 0.06 0.00 0.00 0.02 1.62
-3.6: 1.77 0.02 0.05 0.00 0.00 0.02 1.49
-3.4: 1.42 0.01 0.04 0.00 0.00 0.02 1.19
-3.2: 0.97 0.01 0.02 0.00 0.00 0.02 0.77
-3.0: 0.49 0.01 0.01 0.00 0.00 0.01 0.34
-2.8: 0.38 0.01 0.01 0.00 0.00 0.01 0.23
-2.6: 0.38 0.01 0.01 0.00 0.00 0.02 0.20
-2.4: 0.39 0.02 0.01 0.00 0.00 0.02 0.18
-2.2: 0.27 0.01 0.01 0.00 0.00 0.02 0.11
-2.0: 0.24 0.01 0.01 0.00 0.00 0.02 0.09
-1.8: 0.30 0.02 0.01 0.00 0.00 0.03 0.10
-1.6: 0.31 0.02 0.01 0.00 0.00 0.03 0.09
-1.4: 0.29 0.02 0.01 0.00 0.00 0.03 0.08
-1.2: 0.25 0.02 0.01 0.00 0.00 0.03 0.06
-1.0: 0.24 0.02 0.01 0.00 0.00 0.03 0.06
-0.8: 0.26 0.02 0.01 0.00 0.00 0.03 0.05
-0.6: 0.30 0.02 0.01 0.00 0.00 0.04 0.06
-0.4: 0.28 0.02 0.01 0.00 0.00 0.04 0.05
-0.2: 0.27 0.02 0.01 0.00 0.00 0.04 0.05
0.0: 0.27 0.02 0.01 0.01 0.00 0.04 0.04
0.2: 0.31 0.03 0.01 0.01 0.00 0.05 0.05
0.4: 0.40 0.04 0.01 0.01 0.00 0.06 0.06
0.6: 0.38 0.03 0.01 0.01 0.00 0.06 0.05
0.8: 0.37 0.03 0.01 0.01 0.00 0.06 0.05
1.0: 0.34 0.03 0.01 0.01 0.00 0.06 0.04
1.2: 0.32 0.03 0.01 0.01 0.00 0.05 0.04
1.4: 0.27 0.02 0.01 0.01 0.00 0.04 0.04
1.6: 0.29 0.02 0.01 0.01 0.00 0.04 0.04
1.8: 0.32 0.03 0.01 0.02 0.00 0.05 0.04
2.0: 0.27 0.02 0.01 0.02 0.00 0.04 0.03
2.2: 0.29 0.02 0.01 0.02 0.00 0.03 0.04
2.4: 0.33 0.03 0.01 0.02 0.00 0.04 0.04
2.6: 0.32 0.02 0.01 0.02 0.00 0.03 0.04
2.8: 0.31 0.02 0.01 0.02 0.00 0.03 0.04
3.0: 0.36 0.02 0.01 0.03 0.00 0.04 0.04
3.2: 0.37 0.02 0.01 0.03 0.00 0.03 0.05
3.4: 0.37 0.02 0.01 0.03 0.00 0.03 0.05
3.6: 0.47 0.02 0.01 0.05 0.00 0.04 0.05
3.8: 0.52 0.02 0.01 0.06 0.00 0.04 0.06
4.0: 0.55 0.02 0.01 0.07 0.00 0.04 0.06
4.2: 0.53 0.02 0.01 0.07 0.00 0.03 0.05
4.4: 0.54 0.02 0.01 0.07 0.00 0.04 0.05
4.6: 0.54 0.02 0.01 0.07 0.01 0.04 0.05
4.8: 0.56 0.03 0.01 0.07 0.01 0.04 0.05
5.0: 0.54 0.03 0.01 0.07 0.01 0.04 0.05
5.2: 0.51 0.03 0.01 0.07 0.01 0.04 0.04
5.4: 0.51 0.03 0.01 0.06 0.01 0.04 0.04
5.6: 0.53 0.04 0.01 0.07 0.01 0.04 0.04
5.8: 0.55 0.04 0.01 0.07 0.02 0.04 0.04
6.0: 0.47 0.04 0.01 0.06 0.02 0.04 0.04
6.2: 0.50 0.04 0.01 0.06 0.03 0.04 0.04
6.4: 0.52 0.04 0.01 0.05 0.03 0.05 0.04
6.6: 0.58 0.05 0.01 0.05 0.05 0.05 0.04
6.8: 0.55 0.05 0.01 0.04 0.06 0.05 0.04
7.0: 0.58 0.05 0.01 0.04 0.08 0.05 0.04
7.2: 0.62 0.05 0.01 0.04 0.10 0.05 0.04
7.4: 0.72 0.05 0.01 0.04 0.17 0.05 0.04
7.6: 0.86 0.05 0.01 0.04 0.28 0.05 0.04
7.8: 1.09 0.05 0.01 0.04 0.46 0.05 0.04
8.0: 1.32 0.04 0.01 0.03 0.69 0.05 0.04

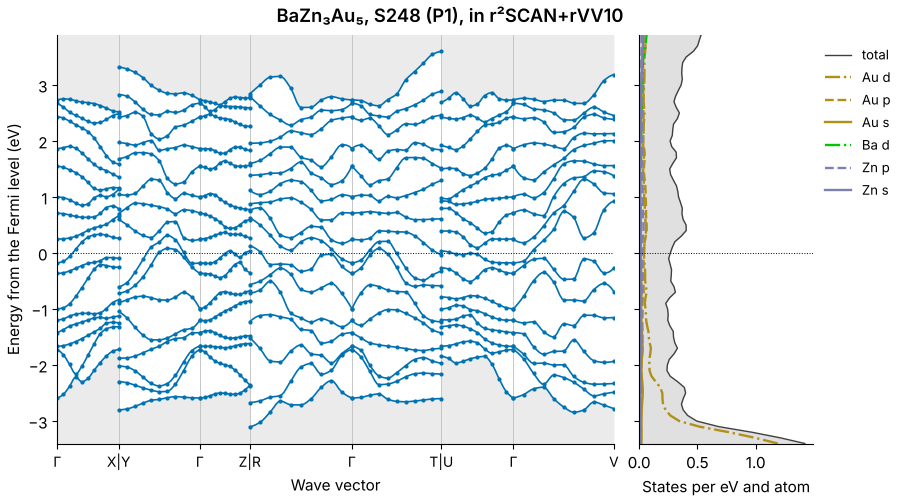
Bands and density of states of S248, in its cell of 18 atoms. It is a metal. Dots are calculated levels and lines join them in order of energy; only 16 bands round the Fermi level were kept, and any others lie in the grey areas.

S528, an ordered state, has 36 atoms in the cell that was calculated.
Its relaxation, from the learned potential's structure, with the volume in Å³/atom, the pressure in GPa, the largest force in eV/Å and the energy in meV/atom above the last step's:
19.280 +1.23 0.221 +8.14
19.468 +0.13 0.026 +5.53
19.489 -0.03 0.013 +5.37
19.489 -0.10 0.093 +0.73
19.492 +0.07 0.012 0.00
Relaxed:
Pbcm; a 8.602, b 9.131, c 8.933, α 90.0, β 90.0, γ 90.0
Ba 4d 0.512 0.513 0.750
Zn 4d 0.964 0.547 0.750
Zn 4c 0.344 0.750 0.500
Zn 4c 0.024 0.250 0.500
Au 4d 0.823 0.276 0.750
Au 8e 0.172 0.519 0.512
Au 4d 0.834 0.814 0.750
Au 4c 0.639 0.750 0.500
Ba has 20 neighbours at 3.30–4.57 Å (uncounted ones from 3.90); Zn has 9 or 11 neighbours at 2.54–3.90 Å (uncounted ones from 3.16); Au has 10 to 13 neighbours at 2.54–3.91 Å (uncounted ones from 3.84).

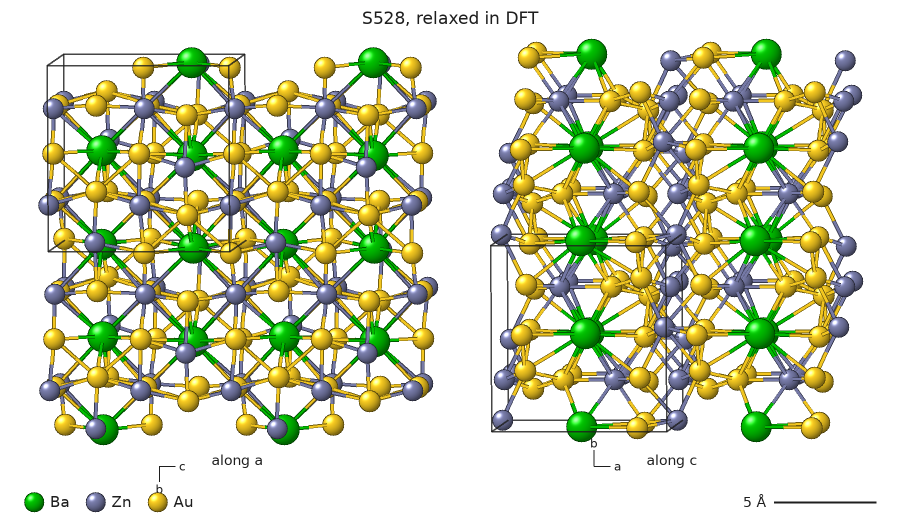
S528, relaxed in DFT, seen along a (left) and along c (right), with its conventional cell outlined.

Volume 19.49 Å³/atom. Energy +22.6 meV/atom above DFT's lowest, where the learned potential had +16.4 above its own lowest of these.
On the final k-mesh, 4×4×4, the largest force is 0.022 eV/Å.
It is a metal, with 0.336 states per eV and atom at the Fermi level, whose weight in the atoms' spheres is 30% Au p, 27% Au d, 17% Zn p, 9% Au s and 6% Zn s.
The relaxation and the bands in r²SCAN+rVV10 took 13395 s on 60 CPU cores (Intel(R) Xeon(R) Processor).
The density of states per eV and atom, smeared by 0.1 eV, against the energy in eV from the Fermi level. An orbital's share counts only what lies in the atoms' spheres. Energies with no states are left out. Columns: total, Zn s, Zn d, Ba d, Au p, Au d.
-8.0: 2.97 0.03 2.36 0.00 0.02 0.24
-7.8: 3.42 0.02 2.89 0.00 0.02 0.22
-7.6: 3.67 0.02 3.20 0.00 0.01 0.20
-7.4: 3.84 0.02 3.38 0.00 0.02 0.18
-7.2: 0.88 0.03 0.66 0.00 0.01 0.06
-7.0: 0.46 0.04 0.17 0.00 0.01 0.09
-6.8: 0.58 0.06 0.15 0.00 0.01 0.18
-6.6: 0.70 0.07 0.14 0.00 0.01 0.26
-6.4: 0.42 0.03 0.07 0.00 0.01 0.18
-6.2: 0.78 0.02 0.10 0.00 0.01 0.43
-6.0: 1.15 0.02 0.11 0.00 0.01 0.72
-5.8: 1.89 0.02 0.16 0.00 0.02 1.31
-5.6: 1.77 0.01 0.14 0.00 0.02 1.25
-5.4: 1.76 0.01 0.12 0.00 0.02 1.27
-5.2: 2.01 0.01 0.12 0.00 0.02 1.47
-5.0: 1.82 0.01 0.09 0.00 0.02 1.36
-4.8: 2.05 0.01 0.09 0.00 0.03 1.58
-4.6: 1.76 0.01 0.07 0.00 0.02 1.37
-4.4: 1.58 0.01 0.07 0.00 0.02 1.25
-4.2: 1.77 0.01 0.07 0.00 0.02 1.44
-4.0: 2.18 0.01 0.07 0.00 0.02 1.82
-3.8: 2.31 0.01 0.07 0.00 0.02 1.96
-3.6: 1.82 0.01 0.05 0.00 0.02 1.53
-3.4: 0.98 0.01 0.03 0.00 0.02 0.78
-3.2: 0.92 0.01 0.02 0.00 0.02 0.72
-3.0: 0.56 0.01 0.01 0.00 0.02 0.42
-2.8: 0.37 0.01 0.01 0.00 0.02 0.21
-2.6: 0.21 0.01 0.01 0.00 0.01 0.09
-2.4: 0.23 0.01 0.01 0.00 0.01 0.10
-2.2: 0.44 0.01 0.01 0.00 0.03 0.17
-2.0: 0.31 0.01 0.01 0.00 0.02 0.11
-1.8: 0.26 0.01 0.01 0.00 0.02 0.09
-1.6: 0.25 0.01 0.01 0.00 0.02 0.08
-1.4: 0.26 0.01 0.01 0.00 0.03 0.08
-1.2: 0.29 0.01 0.01 0.00 0.03 0.08
-1.0: 0.28 0.01 0.01 0.00 0.03 0.06
-0.8: 0.30 0.02 0.01 0.00 0.04 0.07
-0.6: 0.29 0.02 0.01 0.00 0.04 0.06
-0.4: 0.36 0.02 0.01 0.01 0.05 0.07
-0.2: 0.28 0.01 0.00 0.01 0.04 0.04
0.0: 0.36 0.01 0.01 0.01 0.06 0.05
0.2: 0.33 0.01 0.01 0.01 0.05 0.05
0.4: 0.32 0.01 0.01 0.01 0.05 0.05
0.6: 0.31 0.01 0.01 0.01 0.04 0.05
0.8: 0.36 0.01 0.01 0.01 0.05 0.06
1.0: 0.36 0.01 0.01 0.01 0.05 0.05
1.2: 0.21 0.01 0.00 0.01 0.03 0.03
1.4: 0.27 0.01 0.01 0.01 0.04 0.04
1.6: 0.41 0.01 0.01 0.02 0.06 0.06
1.8: 0.33 0.01 0.01 0.02 0.04 0.05
2.0: 0.29 0.01 0.01 0.02 0.04 0.04
2.2: 0.28 0.01 0.01 0.02 0.04 0.04
2.4: 0.32 0.02 0.01 0.02 0.04 0.04
2.6: 0.33 0.02 0.01 0.02 0.04 0.05
2.8: 0.23 0.02 0.01 0.01 0.03 0.03
3.0: 0.23 0.02 0.01 0.01 0.02 0.03
3.2: 0.24 0.03 0.01 0.01 0.02 0.03
3.4: 0.31 0.03 0.01 0.02 0.02 0.04
3.6: 0.46 0.05 0.01 0.03 0.03 0.06
3.8: 0.48 0.05 0.01 0.04 0.04 0.06
4.0: 0.43 0.03 0.01 0.04 0.03 0.05
4.2: 0.52 0.03 0.01 0.05 0.04 0.05
4.4: 0.48 0.03 0.01 0.05 0.04 0.05
4.6: 0.52 0.03 0.01 0.06 0.04 0.05
4.8: 0.59 0.03 0.01 0.07 0.04 0.06
5.0: 0.52 0.03 0.01 0.06 0.04 0.05
5.2: 0.55 0.03 0.01 0.07 0.04 0.05
5.4: 0.57 0.03 0.01 0.07 0.04 0.05
5.6: 0.54 0.03 0.01 0.07 0.04 0.04
5.8: 0.51 0.02 0.01 0.07 0.04 0.04

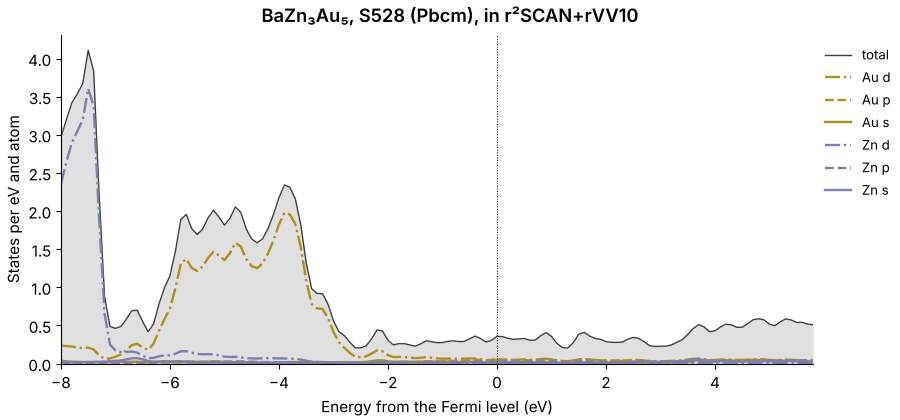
Density of states of S528, smeared by 0.1 eV. It is a metal. No bands along a path were calculated for this cell of 36 atoms.
